# Piezoelectricity, polarisation and second harmonics: MnSnN6O18, polymorph S1

The nominal charges in MnSnN6O18 are Mn +4, Sn +2, N +5 and O -2.

## Strained cells

The point group 3 has no inversion centre, so a strain can polarise the crystal. The relaxed cell was strained in each of the six ways, in both senses, with the atoms held at their fractional places. Each cell gave its polarisation as a Berry phase, its stress and its forces, in r²SCAN+rVV10 with a Hubbard U of 3.92 eV on Mn in our DFT code, on a mesh of 6×4×4 k-points. Shears are engineering strains, and a positive stress is a tension. The phases are along the cell's three vectors, in cycles, and only their changes mean anything. For each cell our DFT code printed the axis, the mesh, and the electronic, ionic and total phases, and returned the stress in GPa, as xx, yy, zz, yz, xz and xy, and the forces in eV/Å:

```
strain xx +1%
b1 6×4×4 -0.15316559 95.11418262 94.96101704
b2 6×4×4 0.66695622 78.66666666 79.33362287
b3 6×4×4 -0.66644816 73.33333334 72.66688519
stress 4.5507 1.3218 0.2677 -0.0521 0.0392 -0.0002
N1 -0.20542 -0.15639 0.00862
N2 -0.03919 0.14682 0.00443
N3 0.30899 0.21542 0.02886
N4 0.14393 -0.21180 -0.00921
N5 -0.05300 0.26114 -0.02508
N6 -0.17613 -0.24201 0.04179
O1 0.01325 -0.11549 -0.00457
O2 0.49313 0.19054 0.00139
O3 -0.52941 0.12509 0.01099
O4 0.67920 -0.22105 -0.04308
O5 -0.62472 0.23719 -0.05463
O6 -0.67035 -0.25300 -0.02906
O7 -0.56106 -0.16259 0.03726
O8 0.02792 -0.08050 0.02338
O9 0.48564 -0.15131 0.03958
O10 0.72247 0.22150 -0.04607
O11 -0.28757 -0.10048 0.01528
O12 0.34289 -0.04771 0.00381
O13 0.32163 0.09803 -0.00240
O14 -0.34280 0.05728 0.01726
O15 -0.06688 0.07728 0.04252
O16 -0.02139 0.10835 -0.01266
O17 -0.01376 0.10902 -0.00377
O18 0.05493 -0.10031 -0.03738
Mn1 -0.00782 -0.02146 -0.00411
Sn1 0.00552 0.01644 -0.00315

strain xx -1%
b1 6×4×4 -0.15340713 95.11418262 94.96077550
b2 6×4×4 0.66638810 78.66666666 79.33305476
b3 6×4×4 -0.66686977 73.33333334 72.66646357
stress -4.9252 -1.4345 -0.3043 0.0576 -0.0414 -0.0002
N1 0.21703 0.17963 -0.00932
N2 0.03714 -0.17321 -0.00350
N3 -0.31805 -0.24921 -0.03073
N4 -0.15297 0.24017 0.00904
N5 0.05660 -0.29332 0.02811
N6 0.18560 0.28245 -0.04630
O1 -0.01460 0.11898 0.00497
O2 -0.52941 -0.20798 -0.00214
O3 0.57515 -0.13981 -0.01143
O4 -0.73182 0.24174 0.04689
O5 0.67232 -0.25842 0.06029
O6 0.71867 0.27519 0.03076
O7 0.60693 0.17766 -0.04108
O8 -0.02839 0.07899 -0.02518
O9 -0.52234 0.16778 -0.04483
O10 -0.78027 -0.24495 0.05073
O11 0.31491 0.11612 -0.01833
O12 -0.38040 0.05573 -0.00427
O13 -0.34951 -0.10760 0.00481
O14 0.37115 -0.06601 -0.01810
O15 0.07250 -0.07750 -0.04655
O16 0.02060 -0.10698 0.01324
O17 0.01342 -0.10973 0.00343
O18 -0.05702 0.09474 0.04213
Mn1 0.00748 0.02278 0.00502
Sn1 -0.00470 -0.01723 0.00234

strain yy +1%
b1 6×4×4 -0.15316550 95.11418262 94.96101712
b2 6×4×4 0.66637610 78.66666666 79.33304275
b3 6×4×4 -0.66688827 73.33333334 72.66644508
stress 1.3186 4.5540 0.2677 0.0506 -0.0393 -0.0002
N1 0.06029 0.37590 0.01785
N2 -0.10163 -0.40415 -0.00004
N3 -0.00241 -0.19002 -0.02239
N4 0.13310 0.21056 0.03705
N5 -0.11393 -0.00144 0.03065
N6 0.04647 -0.00420 -0.01370
O1 -0.04545 -0.88721 -0.06514
O2 0.12191 0.24715 0.02277
O3 -0.15322 0.19330 0.01225
O4 0.21136 -0.26057 -0.00735
O5 -0.23390 0.29951 -0.01567
O6 -0.19049 -0.28202 -0.02200
O7 -0.11650 -0.22605 0.00552
O8 0.04047 -0.66544 0.00075
O9 0.19024 -0.24753 0.00367
O10 0.16635 0.25613 -0.02447
O11 -0.06737 -0.21590 0.02611
O12 0.10545 -0.10722 0.03636
O13 0.07845 0.21378 -0.01280
O14 -0.12557 0.13949 -0.03147
O15 -0.02708 0.38622 -0.00084
O16 0.02484 0.66941 0.05499
O17 -0.01686 0.89562 -0.04656
O18 0.01291 -0.40013 0.02174
Mn1 0.00795 0.02123 -0.00411
Sn1 -0.00538 -0.01640 -0.00314

strain yy -1%
b1 6×4×4 -0.15340722 95.11418262 94.96077540
b2 6×4×4 0.66694424 78.66666666 79.33361090
b3 6×4×4 -0.66646676 73.33333334 72.66686658
stress -1.4373 -4.9226 -0.3043 -0.0593 0.0413 -0.0002
N1 -0.06046 -0.44288 -0.02285
N2 0.09704 0.46859 -0.00178
N3 0.00960 0.23789 0.02776
N4 -0.13775 -0.26277 -0.03968
N5 0.11644 0.03924 -0.03211
N6 -0.04906 -0.02678 0.01594
O1 0.04932 0.97237 0.07289
O2 -0.13155 -0.25490 -0.02336
O3 0.16036 -0.19643 -0.01507
O4 -0.22152 0.26816 0.00735
O5 0.24839 -0.30925 0.01690
O6 0.20109 0.29074 0.02279
O7 0.12474 0.23208 -0.00735
O8 -0.04529 0.73106 -0.00033
O9 -0.19768 0.25430 -0.00309
O10 -0.17729 -0.26620 0.02621
O11 0.07552 0.22691 -0.02744
O12 -0.11519 0.10490 -0.04283
O13 -0.08233 -0.21831 0.01423
O14 0.12878 -0.13853 0.03821
O15 0.03205 -0.43458 0.00111
O16 -0.03039 -0.73533 -0.06221
O17 0.01921 -0.97903 0.05094
O18 -0.01153 0.44448 -0.02358
Mn1 -0.00735 -0.02302 0.00503
Sn1 0.00484 0.01729 0.00234

strain zz +1%
b1 6×4×4 -0.15359163 95.11418262 94.96059099
b2 6×4×4 0.66666667 78.66666667 79.33333333
b3 6×4×4 -0.66666667 73.33333333 72.66666667
stress 0.2637 0.2637 0.6931 0.0000 0.0000 0.0000
N1 0.00437 -0.00880 -0.00478
N2 -0.00615 0.00489 0.00550
N3 -0.00116 -0.00777 0.00550
N4 -0.00981 0.00062 -0.00478
N5 0.00731 0.00289 0.00550
N6 0.00544 0.00819 -0.00478
O1 -0.00530 0.00968 0.01348
O2 -0.03060 -0.00397 0.02015
O3 0.01874 -0.02452 0.02015
O4 -0.01577 -0.00238 0.01595
O5 0.01103 -0.00025 0.01348
O6 0.00583 0.01485 0.01595
O7 0.02417 -0.00500 -0.04247
O8 0.01186 0.02849 0.02015
O9 -0.00775 0.02343 -0.04247
O10 -0.00573 -0.00943 0.01348
O11 0.05886 -0.00541 0.06606
O12 -0.02474 0.05368 0.06606
O13 -0.05373 0.01034 -0.07942
O14 0.01791 -0.05170 -0.07942
O15 -0.03412 -0.04827 0.06606
O16 -0.01641 -0.01843 -0.04247
O17 0.00994 -0.01247 0.01595
O18 0.03582 0.04136 -0.07942
Mn1 0.00000 0.00000 0.00982
Sn1 0.00000 0.00000 0.00679

strain zz -1%
b1 6×4×4 -0.15297605 95.11418262 94.96120658
b2 6×4×4 0.66666667 78.66666667 79.33333333
b3 6×4×4 -0.66666667 73.33333333 72.66666667
stress -0.3082 -0.3082 -0.7455 0.0000 0.0000 0.0000
N1 -0.00103 0.00623 0.00425
N2 0.00181 -0.00638 -0.00475
N3 0.00462 0.00476 -0.00475
N4 0.00591 -0.00222 0.00425
N5 -0.00644 0.00162 -0.00475
N6 -0.00488 -0.00401 0.00425
O1 0.00509 -0.00510 -0.01341
O2 0.03040 0.00407 -0.02049
O3 -0.01872 0.02429 -0.02049
O4 0.01473 0.00387 -0.01703
O5 -0.00697 -0.00186 -0.01341
O6 -0.00401 -0.01469 -0.01703
O7 -0.02364 0.00365 0.04285
O8 -0.01168 -0.02836 -0.02049
O9 0.00866 -0.02230 0.04285
O10 0.00187 0.00696 -0.01341
O11 -0.05888 0.00934 -0.06873
O12 0.02135 -0.05566 -0.06873
O13 0.05748 -0.00824 0.08351
O14 -0.02160 0.05390 0.08351
O15 0.03753 0.04632 -0.06873
O16 0.01498 0.01865 0.04285
O17 -0.01071 0.01082 -0.01703
O18 -0.03588 -0.04566 0.08351
Mn1 0.00000 0.00000 -0.01017
Sn1 0.00000 0.00000 -0.00846

strain yz +2%
b1 6×4×4 -0.15328328 95.11418262 94.96089934
b2 6×4×4 0.66758711 78.66666666 79.33425377
b3 6×4×4 -0.66691903 73.33333334 72.66641432
stress -0.1272 0.0890 -0.0315 0.7555 0.0021 -0.0797
N1 0.10625 -0.00080 -0.02467
N2 0.07042 -0.03405 0.02715
N3 -0.08342 -0.04224 0.00100
N4 -0.00660 0.11320 -0.00237
N5 -0.01229 0.10410 -0.02726
N6 -0.04995 -0.03564 0.02789
O1 -0.00408 -0.09773 -0.01205
O2 -0.05496 0.02124 0.00604
O3 0.00587 0.04113 -0.01680
O4 0.03051 -0.03058 -0.02086
O5 0.03907 -0.04976 0.01251
O6 -0.00164 -0.03268 0.01160
O7 0.04290 0.01223 -0.01578
O8 -0.01192 -0.03023 0.00641
O9 -0.05096 0.01135 0.01872
O10 -0.02365 -0.03892 -0.00261
O11 -0.07481 0.05644 -0.05407
O12 0.01565 0.10521 0.08195
O13 0.05200 -0.04470 0.05327
O14 -0.04560 -0.08458 -0.07723
O15 0.02570 0.01003 -0.04026
O16 -0.00298 0.10127 0.00374
O17 0.01737 -0.05575 0.00605
O18 -0.03926 0.00359 0.03944
Mn1 0.02674 -0.00231 -0.00061
Sn1 0.02968 0.00020 -0.00119

strain yz -2%
b1 6×4×4 -0.15328335 95.11418262 94.96089928
b2 6×4×4 0.66573130 78.66666666 79.33239796
b3 6×4×4 -0.66642823 73.33333334 72.66690511
stress 0.0920 -0.1304 -0.0316 -0.7632 0.0021 0.0815
N1 -0.10437 0.00136 0.02517
N2 -0.07371 0.03022 -0.02660
N3 0.08903 0.03688 -0.00162
N4 0.00173 -0.11512 0.00428
N5 0.01484 -0.09833 0.02915
N6 0.04847 0.04079 -0.02863
O1 0.00216 0.09474 0.01052
O2 0.05825 -0.01974 -0.00681
O3 -0.00753 -0.03334 0.01275
O4 -0.03111 0.02909 0.01849
O5 -0.03616 0.05100 -0.01404
O6 0.00121 0.03206 -0.01400
O7 -0.04346 -0.01482 0.01775
O8 0.00907 0.02177 -0.01030
O9 0.05442 -0.01802 -0.01221
O10 0.02134 0.03718 0.00137
O11 0.07270 -0.05418 0.05024
O12 -0.01602 -0.12280 -0.09513
O13 -0.04720 0.04820 -0.04763
O14 0.03899 0.10254 0.09357
O15 -0.01781 -0.00388 0.03246
O16 0.00448 -0.09301 0.00111
O17 -0.01642 0.06223 -0.00770
O18 0.03479 -0.01578 -0.03037
Mn1 -0.02807 0.00073 -0.00059
Sn1 -0.02960 0.00020 -0.00122

strain xz +2%
b1 6×4×4 -0.15328341 95.11418262 94.96089921
b2 6×4×4 0.66585509 78.66666666 79.33252174
b3 6×4×4 -0.66787287 73.33333334 72.66546047
stress 0.0599 -0.0983 -0.0316 0.0039 0.7572 -0.1106
N1 0.05377 0.06908 0.01855
N2 0.04779 0.09021 0.01737
N3 0.06121 -0.06886 -0.03089
N4 -0.06484 -0.04037 -0.03110
N5 -0.08192 0.00806 0.01442
N6 0.08817 -0.08251 0.01340
O1 -0.02750 -0.00904 -0.00949
O2 0.00555 -0.01685 -0.01589
O3 -0.01873 0.04862 0.00022
O4 -0.04891 -0.00117 -0.00437
O5 -0.07287 0.03007 -0.00603
O6 -0.05071 -0.03255 -0.01626
O7 0.06499 0.05162 0.01164
O8 0.04551 0.02820 0.01127
O9 0.07127 -0.04431 0.01164
O10 -0.08363 -0.03130 0.01337
O11 0.05446 -0.04581 0.06578
O12 0.00379 0.03863 0.00745
O13 -0.03069 0.06856 -0.06195
O14 0.00313 -0.02138 -0.00681
O15 0.11532 0.04793 -0.08558
O16 -0.01310 0.00643 -0.01658
O17 -0.02153 -0.01473 0.01744
O18 -0.09962 -0.02209 0.08423
Mn1 -0.00085 -0.02661 -0.00062
Sn1 -0.00004 -0.02984 -0.00120

strain xz -2%
b1 6×4×4 -0.15328322 95.11418262 94.96089940
b2 6×4×4 0.66749324 78.66666666 79.33415990
b3 6×4×4 -0.66544661 73.33333334 72.66788673
stress -0.1014 0.0629 -0.0316 0.0039 -0.7615 0.1088
N1 -0.04820 -0.07227 -0.01793
N2 -0.05583 -0.09086 -0.01671
N3 -0.05730 0.06661 0.03272
N4 0.06368 0.03718 0.03031
N5 0.08118 -0.00179 -0.01510
N6 -0.08811 0.08515 -0.01155
O1 0.02622 0.01320 0.00815
O2 0.00423 0.01587 0.01086
O3 0.01339 -0.04535 -0.00198
O4 0.05303 -0.00108 0.00246
O5 0.07260 -0.02914 0.00470
O6 0.04615 0.03199 0.01439
O7 -0.07506 -0.05242 -0.00473
O8 -0.04873 -0.03136 -0.01318
O9 -0.06648 0.04346 -0.00926
O10 0.08650 0.02968 -0.01499
O11 -0.06996 0.05363 -0.07849
O12 -0.00335 -0.04135 -0.01081
O13 0.05019 -0.07042 0.07700
O14 -0.01009 0.02365 0.01117
O15 -0.10566 -0.04386 0.07685
O16 0.01400 -0.00377 0.02062
O17 0.02206 0.01319 -0.02007
O18 0.09338 0.01240 -0.07260
Mn1 0.00219 0.02820 -0.00058
Sn1 -0.00004 0.02944 -0.00121

strain xy +2%
b1 6×4×4 -0.15328878 95.11418262 94.96089385
b2 6×4×4 0.66682793 78.66666666 79.33349458
b3 6×4×4 -0.66707282 73.33333334 72.66626052
stress -0.1133 -0.1252 -0.0208 -0.0774 -0.1094 3.3592
N1 -0.29143 0.07393 0.06235
N2 0.30346 -0.25636 0.06785
N3 0.43624 0.00406 -0.03690
N4 -0.42808 0.35745 -0.04245
N5 0.60204 -0.24646 -0.02961
N6 -0.59780 0.11386 -0.02330
O1 -0.32734 -0.07971 0.01182
O2 0.37097 0.38234 -0.01627
O3 0.41538 -0.39254 0.02675
O4 -0.57048 0.51022 0.03120
O5 0.56793 -0.58558 0.05300
O6 -0.51345 -0.47510 -0.04563
O7 -0.33956 -0.31668 0.06173
O8 -0.28403 0.01486 -0.01202
O9 -0.40674 0.46504 -0.06311
O10 0.49117 0.40763 -0.05774
O11 -0.21406 -0.20031 -0.04887
O12 -0.17762 0.27486 0.03248
O13 0.19476 0.19674 0.06779
O14 0.17782 -0.28908 -0.04233
O15 0.22746 -0.03979 0.01204
O16 0.29858 0.07383 -0.00448
O17 0.31356 -0.00501 0.01798
O18 -0.23768 0.00635 -0.02219
Mn1 -0.04450 0.01578 0.00049
Sn1 0.03340 -0.01034 -0.00054

strain xy -2%
b1 6×4×4 -0.15328829 95.11418262 94.96089433
b2 6×4×4 0.66650961 78.66666666 79.33317626
b3 6×4×4 -0.66624814 73.33333334 72.66708520
stress -0.1134 -0.1253 -0.0210 0.0837 0.1099 -3.3575
N1 0.30477 -0.03233 -0.06040
N2 -0.29036 0.20938 -0.06242
N3 -0.45767 -0.04693 0.03358
N4 0.39756 -0.31818 0.03861
N5 -0.58893 0.22085 0.03010
N6 0.60570 -0.07850 0.01840
O1 0.32705 0.10885 -0.00912
O2 -0.40475 -0.42080 0.01394
O3 -0.38142 0.36390 -0.02525
O4 0.52517 -0.47445 -0.02958
O5 -0.51563 0.54018 -0.04777
O6 0.56106 0.51508 0.04992
O7 0.37031 0.34046 -0.06561
O8 0.28048 0.01015 0.00975
O9 0.36835 -0.42416 0.05730
O10 -0.53488 -0.43973 0.06392
O11 0.23270 0.23446 0.04466
O12 0.15158 -0.25242 -0.03161
O13 -0.21027 -0.22133 -0.06483
O14 -0.15567 0.26257 0.04119
O15 -0.21767 0.01560 -0.01749
O16 -0.29822 -0.09809 0.00257
O17 -0.31211 -0.02089 -0.01679
O18 0.23286 0.01099 0.02700
Mn1 0.04398 -0.01483 0.00049
Sn1 -0.03396 0.01013 -0.00054
```

A change of one cycle is a polarisation of one electron's charge times that vector over the volume. For the strain yz the phases change by 0.00000, 0.00186, -0.00049 over 4%. Multiplying by the unstrained vectors, dividing by 297.61 Å³ and by the strain, and taking 1 e/Å² as 16.022 C/m² gives 0.023, -0.005, 0.000 C/m² along x, y and z. Here and below a 3×6 matrix has the polarisation along x, y and z as rows and the strains xx, yy, zz, yz, xz and xy as columns. With the atoms held, and averaged over the symmetry, the piezoelectric tensor e in C/m² is:

```
 0.008  -0.008   0.000   0.023  -0.005   0.008
 0.008  -0.008   0.000  -0.005  -0.023  -0.008
 0.003   0.003  -0.008   0.000   0.000   0.000
```

Real atoms don't stay put. The strain's forces on them, Λ, shift them by Φ⁻¹Λ, where Φ is the force constants, and the Born charges turn those shifts into a polarisation. The shifts, in Å for a strain of 1, are the following for one atom of each site, along x, y and z:

| Site | xx | yy | zz | yz | xz | xy |
| --- | --- | --- | --- | --- | --- | --- |
| N1 | -0.65 -0.14 0.10 | 0.40 -1.69 0.05 | -0.17 -0.37 -0.04 | -0.07 -0.43 -0.75 | 0.24 0.20 -0.32 | -0.71 0.68 -0.27 |
| N2 | 1.96 0.46 0.03 | -0.36 1.39 -0.12 | 0.33 0.31 0.00 | 0.18 -0.31 0.21 | 0.54 0.01 0.80 | 0.49 -0.03 -0.07 |
| O1 | -0.60 -0.13 -0.20 | 1.13 -2.90 -0.02 | -0.47 -0.33 -0.18 | 0.05 -0.50 -0.82 | -0.02 0.22 -0.79 | -1.37 0.64 -0.25 |
| O2 | 0.40 -0.10 0.46 | -0.10 -0.33 0.22 | 0.03 -0.69 0.98 | -0.20 -0.27 -0.41 | 0.32 0.00 0.06 | -0.25 1.04 -0.42 |
| O4 | 2.71 0.57 0.03 | -0.37 -2.55 0.13 | -0.06 -0.70 -0.04 | 0.39 0.39 -1.53 | -0.45 -0.17 -0.55 | -1.07 -0.04 -0.17 |
| O7 | 0.58 -1.63 -0.47 | -0.45 -2.18 -0.42 | -0.11 -0.24 -1.02 | 0.49 0.34 -0.55 | -0.23 0.69 0.21 | -1.03 -0.84 0.40 |
| O11 | 0.88 0.39 0.33 | 0.21 -0.15 0.28 | 0.07 0.66 1.29 | -0.12 0.11 -0.23 | 0.63 -0.20 0.39 | -0.21 -0.06 -0.23 |
| O13 | -1.26 1.01 0.26 | 0.46 1.45 -0.06 | 0.02 0.02 -0.98 | 0.08 0.10 0.80 | -0.28 0.50 -0.62 | 0.77 0.13 0.15 |
| Mn1 | 0.01 -0.86 -0.82 | -0.01 0.85 -0.82 | 0.00 0.00 -0.12 | 0.48 -0.25 0.00 | -0.25 -0.48 0.00 | -0.85 -0.01 0.00 |
| Sn1 | -0.07 0.36 -0.07 | 0.07 -0.36 -0.07 | 0.00 0.00 0.07 | 0.23 -0.02 0.00 | -0.02 -0.23 0.00 | 0.36 0.07 0.00 |

They add this to e, in C/m²:

```
-0.023   0.023   0.000   0.096  -0.047  -0.002
-0.002   0.002   0.000  -0.047  -0.096   0.023
-0.119  -0.119  -0.031   0.000   0.000   0.000
```

So the whole tensor is:

```
-0.015   0.015   0.000   0.119  -0.051   0.006
 0.006  -0.006   0.000  -0.051  -0.119   0.015
-0.115  -0.115  -0.039   0.000   0.000   0.000
```

Its largest entry has a size of 0.12 ± 0.01 C/m². Worked out again, it changes by 0.001 with every frequency raised by 0.07%, as the tests moved the first frozen mode, with its noise added in quadrature.

The same shifts lower the elastic constants by ΛᵀΦ⁻¹Λ/V, from a mean of 339.8 GPa for C₁₁, C₂₂ and C₃₃ with the atoms held to 53.9. At zero field, in GPa, they are:

```
63.6  18.4  14.5   1.5  -1.3   0.0
18.4  63.6  14.5  -1.5   1.3   0.0
14.5  14.5  34.4   0.0   0.0   0.0
 1.5  -1.5   0.0  16.8   0.0   1.3
-1.3   1.3   0.0   0.0  16.8   1.5
 0.0   0.0   0.0   1.3   1.5  22.6
```

The response to a stress is d = e C⁻¹, in pC/N:

```
-0.67   0.67   0.00   7.24  -3.17   0.03
 0.02  -0.02   0.00  -3.17  -7.24   1.34
-1.42  -1.42   0.05   0.00   0.00   0.00
```

Over all directions, the largest longitudinal coefficient, the charge on two faces for a force across them, is 2.1 ± 0.1 pC/N, along (0.44, 0.73, -0.52). Worked out again, it changes by 0.07 with every frequency raised by 0.07%, as the tests moved the first frozen mode, with its noise added in quadrature. The strained cells' mesh, cutoff and step weren't tested, and aren't in these error bars. In Kelvin's form, which doubles the shear constants, the lowest eigenvalue of the elastic constants is 26.7 GPa.

The log of the vibrations tells of the spins and the U.

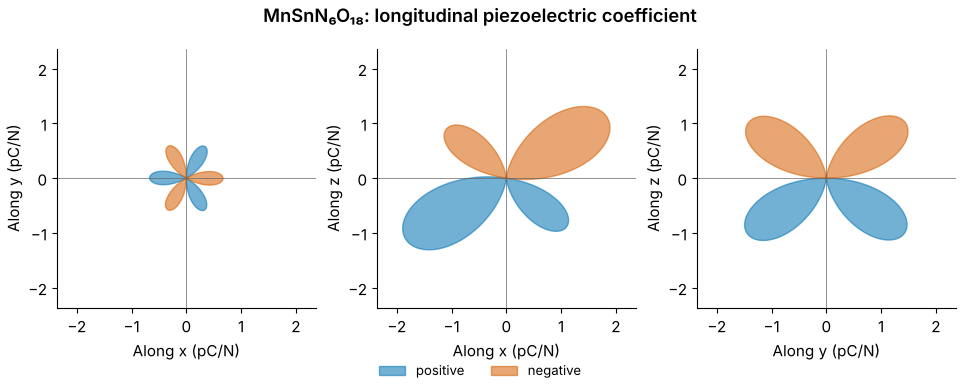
The longitudinal piezoelectric coefficient of polymorph S1 of MnSnN6O18 in the three Cartesian planes. The distance from the centre is its size along that direction, and the colour its sign. A plane that looks empty has almost none.

## Polarisation

The point group 3 is polar. A polarisation has a meaning only against a non-polar reference, and the nearest centrosymmetric arrangement that was found in this cell needs an atom to move by 2.28 Å, so none is given.

## Second harmonics

The second-harmonic coefficients weren't calculated in these runs, since third-order perturbation theory was used only without spin.

The error bars are numerical, and rounded up. They leave out the functional's own error, which is usually the larger, and all effects of temperature.

These are this log's own runs. The modes and the unstrained crystal's tensors are from those of the earlier logs, whose wall times name their builds.

```
Our DFT code, r²SCAN+rVV10+U with spin, the stress and forces of a strained cell: 26 atoms (P3 at rest), 6×4×4 k-points, 500 eV, 16 s (median of 12 runs) on one NVIDIA H100 GPU
```

## Limits

All values are at 0 K, for a single domain.
